# The gap against temperature: Zr5Po4F12, polymorph S2

The nominal charges in Zr5Po4F12 are Zr +4, Po -2 and F -1.

## The gap against temperature of Zr5Po4F12 in polymorph S2

Structure: S2 (P1), 42 atoms

Atoms move even at 0 K, and that moves the band edges. The shift is found here by freezing the motion. In a supercell every phonon is given its root mean square amplitude at a temperature, with a random sign, and DFT gives the levels of that one arrangement. Each pattern of signs is calculated forward and reversed, which cancels every term that is odd in the displacements, and several patterns show how much is left of the cross terms between modes. The same signs serve at every temperature. Freezing the atoms is sound between levels that lie far more than a phonon's energy apart, and is rough for closer ones.

The levels are from VASP with r²SCAN+rVV10 at a cutoff of 500 eV. The density is summed at the one wave vector (¼, ¼, ¼) of the supercell, which can split degenerate levels a little, and the wave vectors of the band edges are added with no weight. The weighted point alone sets the Fermi level, so the occupations that VASP prints at the others mean nothing, and the edges are found by counting bands. Only differences from the same supercell at rest are used. A single edge's shift is measured from the cell's mean electrostatic potential, and only the gap's is free of that reference.

### The supercells and their phonons

A displaced supercell samples only the phonons whose waves fit it, so it should be wide in every direction. Among the multiples of the cell of its size, the roundest was taken, and a smaller one to show how much the size matters.

| Supercell | Atoms | Rows, in the cell's vectors | Lengths (Å) | Volume (Å³) |
| --- | --- | --- | --- | --- |
| Main | 126 | 1 −1 0; 2 1 0; 0 0 1 | 13.93, 13.95, 14.42 | 2490 |
| Small | 42 | 1 0 0; 0 1 0; 0 0 1 | 7.72, 8.66, 14.42 | 830 |

The phonons come from PET-MAD, a potential learned from r²SCAN, which is the one meant here unless another is named, by displacements of 0.02 Å at DFT's lattice. Its atoms were first relaxed, and moved by at most 0.187 Å. The modes are then laid on DFT's own positions. All of that took 135 s of wall time on 16 virtual x86-64 CPUs (AMD EPYC), loading included. The main supercell has 375 modes besides the translations, all real. Their frequencies in THz are:

```
0.90 0.90 0.99 1.08 1.08 1.10 1.19 1.20 1.20 1.25 1.29 1.29 1.34 1.34 1.43 1.43
1.52 1.54 1.54 1.63 1.65 1.65 1.71 1.73 1.73 1.82 1.83 1.83 1.86 1.94 1.94 1.96
1.98 1.98 2.00 2.02 2.03 2.03 2.10 2.12 2.12 2.17 2.18 2.18 2.22 2.22 2.28 2.28
2.34 2.36 2.36 2.37 2.44 2.44 2.47 2.48 2.48 2.48 2.54 2.58 2.59 2.59 2.66 2.66
2.67 2.74 2.74 2.74 2.81 2.83 2.83 2.85 2.90 2.90 2.94 2.94 3.01 3.05 3.05 3.08
3.08 3.10 3.18 3.21 3.23 3.23 3.25 3.34 3.35 3.35 3.42 3.44 3.44 3.49 3.49 3.51
3.51 3.54 3.65 3.65 3.73 3.77 3.77 3.79 3.79 3.81 3.92 4.00 4.00 4.04 4.04 4.10
4.17 4.17 4.18 4.24 4.24 4.24 4.30 4.30 4.38 4.45 4.45 4.50 4.56 4.56 4.61 4.61
4.61 4.65 4.68 4.68 4.70 4.75 4.75 4.83 4.83 4.83 4.89 4.92 4.92 4.95 4.95 5.04
5.04 5.04 5.14 5.17 5.17 5.23 5.23 5.23 5.35 5.35 5.35 5.38 5.42 5.42 5.45 5.45
5.51 5.57 5.60 5.60 5.67 5.67 5.68 5.71 5.72 5.72 5.77 5.77 5.77 5.83 5.88 5.88
5.88 5.89 5.96 5.96 6.07 6.12 6.12 6.12 6.20 6.20 6.20 6.21 6.21 6.31 6.31 6.32
6.39 6.39 6.47 6.47 6.53 6.63 6.72 6.72 6.78 6.79 6.79 6.86 6.99 6.99 7.00 7.09
7.15 7.15 7.16 7.25 7.25 7.27 7.33 7.33 7.44 7.54 7.55 7.55 7.65 7.65 7.80 7.83
7.83 7.89 7.89 7.89 8.06 8.09 8.09 8.13 8.16 8.16 8.25 8.42 8.47 8.47 8.54 8.54
8.59 8.63 8.63 8.70 8.70 8.75 8.79 8.86 8.92 8.92 8.97 8.97 9.11 9.11 9.21 9.30
9.30 9.40 9.56 9.56 9.59 9.59 9.59 9.61 9.71 9.73 9.73 9.81 9.81 9.88 9.90 9.90
10.04 10.07 10.15 10.17 10.17 10.23 10.23 10.37 10.37 10.38 10.49 10.57 10.57 10.77 10.77 10.92
11.00 11.00 11.04 11.06 11.06 11.24 11.24 11.27 11.39 11.46 11.46 11.64 11.73 11.73 11.92 12.09
12.15 12.15 12.28 12.28 12.32 12.40 12.57 12.57 12.58 12.70 12.70 12.88 12.88 12.93 13.11 13.11
13.14 13.26 13.26 13.47 13.53 13.56 13.56 13.77 13.77 13.93 14.19 14.19 14.19 14.23 14.23 14.30
14.51 14.53 14.53 14.77 14.77 14.81 14.91 14.91 14.92 14.94 15.05 15.05 15.19 15.20 15.20 15.22
15.28 15.32 15.37 15.37 15.44 15.44 15.70 15.75 15.75 15.83 15.83 15.85 16.28 16.28 16.67 17.04
17.04 17.09 17.26 17.26 17.66 17.70 17.70
```

A mode of angular frequency ω has the mean square amplitude σ² = (ħ/2ω) coth(ħω/2kT), in coordinates weighted by the square root of the mass. Summed over the modes, that gives each element's root mean square displacement along one axis, in pm:

| T (K) | F | Zr | Po |
| --- | --- | --- | --- |
| 0 | 6.1 | 3.5 | 3.4 |
| 75 | 6.6 | 4.2 | 4.8 |
| 150 | 7.8 | 5.4 | 6.6 |
| 300 | 10.1 | 7.4 | 9.2 |
| 600 | 14.0 | 10.3 | 12.9 |

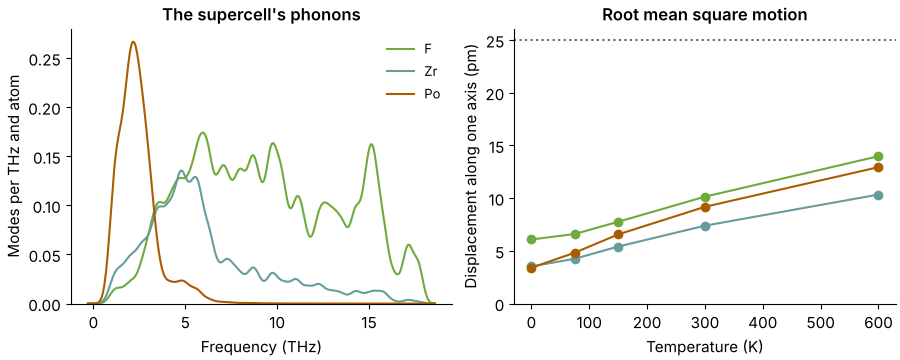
The phonons from which the supercell of 126 atoms is displaced, divided among the elements by their shares of each mode's kinetic energy (left), and each element's harmonic motion (right). Temperatures at which any element passes the dotted line aren't used.

Harmonic motion is taken as a guide only up to 25 pm, and the supercells are displaced as at 0, 300 and 600 K.

### The main supercell, of 126 atoms

At rest its 1296 electrons fill 648 bands. VASP's settings, its cycles and its levels round the gap were:

```
ENCUT = 500
EDIFF = 3.78e-05
NBANDS = 762
ISMEAR = 0
SIGMA = 0.02
METAGGA = R2SCAN
LUSE_VDW = True
BPARAM = 11.95
CPARAM = 0.0093
ISYM = -1
```

```
       N       E                     dE             d eps       ncg     rms          rms(c)
DAV:   1    -0.272685063435E+04   -0.27269E+04   -0.51998E+01  4500   0.166E+01    0.665E+00
DAV:   2    -0.272558557906E+04    0.12651E+01   -0.46212E+00  5250   0.851E+00    0.310E+00
DAV:   3    -0.272553200892E+04    0.53570E-01   -0.11173E+00  5415   0.251E+00    0.156E+00
DAV:   4    -0.272552824447E+04    0.37644E-02   -0.14101E-01  5340   0.110E+00    0.658E-01
DAV:   5    -0.272553080608E+04   -0.25616E-02   -0.30052E-02  5385   0.463E-01    0.207E-01
DAV:   6    -0.272553177680E+04   -0.97072E-03   -0.67249E-03  5445   0.246E-01    0.128E-01
DAV:   7    -0.272553194720E+04   -0.17040E-03   -0.20310E-03  5235   0.127E-01    0.313E-02
DAV:   8    -0.272553191376E+04    0.33441E-04   -0.26287E-04  3030   0.415E-02    0.151E-02
DAV:   9    -0.272553189201E+04    0.21746E-04   -0.66934E-05  2430   0.330E-02    0.644E-03
DAV:  10    -0.272553186898E+04    0.23028E-04   -0.24719E-05  2250   0.249E-02    0.281E-03
DAV:  11    -0.272553185297E+04    0.16013E-04   -0.15635E-05  2250   0.189E-02    0.229E-03
DAV:  12    -0.272553183281E+04    0.20154E-04   -0.10877E-05  2250   0.160E-02
   1 F= -.27255318E+04 E0= -.27255318E+04  d E =-.265962-112
```

```
 k-point     2 :       0.0000    0.0000   -0.5000
  band No.  band energies     occupation
    643       3.3158      2.00000
    644       3.3488      2.00000
    645       3.3488      2.00000
    646       3.4280      2.00000
    647       3.4955      2.00000
    648       3.7932      1.99982
    649       4.3809      0.00000
    650       4.6005      0.00000
    651       4.7249      0.00000
    652       4.7249      0.00000
    653       4.7870      0.00000
    654       4.7870      0.00000
```

In the supercell's zone the valence edge lies at (0, 0, −0.5), and the conduction edge at (0, 0, −0.5). The gap at rest is 4.3809 − 3.7932 = 0.5877 eV, the energy is −2725.5318 eV, and the root mean square force 0.030 eV/Å.

Vibrations mix levels that are closer than a phonon's energy, which here reaches 73 meV. So each edge is followed as the mean of a group of levels, cut off at the widest spacing that starts within 73 meV of the edge and ends beyond 35 meV. That is one level for the valence edge, at 3.7932 eV, and one level for the conduction edge, at 4.3809 eV. Their separation at rest is 0.5877 eV, and its change is taken as the gap's shift.

#### Main supercell at 0 K

Pattern 1, forward: 12 cycles, energy −2722.6791 eV, root mean square force 0.485 eV/Å.

```
 k-point     2 :       0.0000    0.0000   -0.5000
  band No.  band energies     occupation
    643       3.2444      2.00000
    644       3.2890      2.00000
    645       3.3271      2.00000
    646       3.3899      2.00000
    647       3.4353      2.00000
    648       3.7657      1.99999
    649       4.3249      0.00000
    650       4.5172      0.00000
    651       4.5700      0.00000
    652       4.6796      0.00000
    653       4.7047      0.00000
    654       4.7641      0.00000
```

Pattern 1, reversed: 12 cycles, energy −2722.6525 eV, root mean square force 0.466 eV/Å.

```
 k-point     2 :       0.0000    0.0000   -0.5000
  band No.  band energies     occupation
    643       3.3667      2.00000
    644       3.4010      2.00000
    645       3.4658      2.00000
    646       3.4954      2.00000
    647       3.5857      2.00000
    648       3.8429      0.26960
    649       4.4386      0.00000
    650       4.6322      0.00000
    651       4.6795      0.00000
    652       4.7110      0.00000
    653       4.7647      0.00000
    654       4.7866      0.00000
```

Pattern 2, forward: 12 cycles, energy −2722.6556 eV, root mean square force 0.498 eV/Å.

```
 k-point     2 :       0.0000    0.0000   -0.5000
  band No.  band energies     occupation
    643       3.3029      2.00000
    644       3.3687      2.00000
    645       3.3889      2.00000
    646       3.4625      2.00000
    647       3.5032      2.00000
    648       3.7766      2.00000
    649       4.3462      0.00000
    650       4.6185      0.00000
    651       4.6836      0.00000
    652       4.6963      0.00000
    653       4.7376      0.00000
    654       4.7875      0.00000
```

Pattern 2, reversed: 12 cycles, energy −2722.7121 eV, root mean square force 0.476 eV/Å.

```
 k-point     2 :       0.0000    0.0000   -0.5000
  band No.  band energies     occupation
    643       3.3012      2.00000
    644       3.3676      2.00000
    645       3.4053      2.00000
    646       3.4513      2.00000
    647       3.5411      2.00000
    648       3.8362      0.00511
    649       4.4086      0.00000
    650       4.5636      0.00000
    651       4.6832      0.00000
    652       4.6997      0.00000
    653       4.7560      0.00000
    654       4.7986      0.00000
```

Pattern 3, forward: 12 cycles, energy −2722.6687 eV, root mean square force 0.492 eV/Å.

```
 k-point     2 :       0.0000    0.0000   -0.5000
  band No.  band energies     occupation
    643       3.2596      2.00000
    644       3.2888      2.00000
    645       3.3198      2.00000
    646       3.4243      2.00000
    647       3.4595      2.00000
    648       3.7763      1.42169
    649       4.3733      0.00000
    650       4.5841      0.00000
    651       4.6544      0.00000
    652       4.7102      0.00000
    653       4.7384      0.00000
    654       4.7635      0.00000
```

Pattern 3, reversed: 12 cycles, energy −2722.7082 eV, root mean square force 0.473 eV/Å.

```
 k-point     2 :       0.0000    0.0000   -0.5000
  band No.  band energies     occupation
    643       3.3768      2.00000
    644       3.4008      2.00000
    645       3.4364      2.00000
    646       3.4720      2.00000
    647       3.5471      2.00000
    648       3.8150      0.14256
    649       4.3863      0.00000
    650       4.5368      0.00000
    651       4.5969      0.00000
    652       4.7115      0.00000
    653       4.7611      0.00000
    654       4.7752      0.00000
```

| Pattern | Separation, forward (eV) | Reversed (eV) | Their mean (eV) | Less that at rest (meV) | Valence edge's shift (meV) | Conduction edge's shift (meV) |
| --- | --- | --- | --- | --- | --- | --- |
| 1 | 0.5592 | 0.5957 | 0.5775 | −10.2 | +11.1 | +0.9 |
| 2 | 0.5696 | 0.5724 | 0.5710 | −16.7 | +13.2 | −3.5 |
| 3 | 0.5970 | 0.5713 | 0.5842 | −3.5 | +2.5 | −1.1 |

The mean shift of the gap is −10.2 meV, with a standard error of 3.8 meV over the 3 patterns.

#### Main supercell at 300 K

Pattern 1, forward: 12 cycles, energy −2719.8368 eV, root mean square force 0.604 eV/Å.

```
 k-point     2 :       0.0000    0.0000   -0.5000
  band No.  band energies     occupation
    643       3.1860      2.00000
    644       3.3040      2.00000
    645       3.3221      2.00000
    646       3.3871      2.00000
    647       3.4482      2.00000
    648       3.7795      1.99541
    649       4.3124      0.00000
    650       4.4278      0.00000
    651       4.5274      0.00000
    652       4.6685      0.00000
    653       4.6851      0.00000
    654       4.7559      0.00000
```

Pattern 1, reversed: 12 cycles, energy −2719.8539 eV, root mean square force 0.584 eV/Å.

```
 k-point     2 :       0.0000    0.0000   -0.5000
  band No.  band energies     occupation
    643       3.4189      2.00000
    644       3.4881      2.00000
    645       3.5370      2.00000
    646       3.5838      2.00000
    647       3.6482      2.00000
    648       3.8827      2.00000
    649       4.4652      0.00000
    650       4.6364      0.00000
    651       4.6800      0.00000
    652       4.6947      0.00000
    653       4.7722      0.00000
    654       4.7890      0.00000
```

Pattern 2, forward: 12 cycles, energy −2719.8303 eV, root mean square force 0.621 eV/Å.

```
 k-point     2 :       0.0000    0.0000   -0.5000
  band No.  band energies     occupation
    643       3.3260      2.00000
    644       3.4293      2.00000
    645       3.4511      2.00000
    646       3.5309      2.00000
    647       3.5774      2.00000
    648       3.7881      1.90418
    649       4.3260      0.00000
    650       4.6053      0.00000
    651       4.6255      0.00000
    652       4.6625      0.00000
    653       4.7298      0.00000
    654       4.7742      0.00000
```

Pattern 2, reversed: 12 cycles, energy −2719.8175 eV, root mean square force 0.594 eV/Å.

```
 k-point     2 :       0.0000    0.0000   -0.5000
  band No.  band energies     occupation
    643       3.2900      2.00000
    644       3.3979      2.00000
    645       3.4480      2.00000
    646       3.4951      2.00000
    647       3.6208      2.00000
    648       3.8642      2.00000
    649       4.3933      0.00000
    650       4.4822      0.00000
    651       4.6335      0.00000
    652       4.6971      0.00000
    653       4.7835      0.00000
    654       4.7903      0.00000
```

Pattern 3, forward: 12 cycles, energy −2720.0040 eV, root mean square force 0.600 eV/Å.

```
 k-point     2 :       0.0000    0.0000   -0.5000
  band No.  band energies     occupation
    643       3.2231      2.00000
    644       3.2687      2.00000
    645       3.3150      2.00000
    646       3.4303      2.00000
    647       3.4507      2.00000
    648       3.7635      1.91296
    649       4.3541      0.00000
    650       4.5385      0.00000
    651       4.6487      0.00000
    652       4.6798      0.00000
    653       4.7192      0.00000
    654       4.7308      0.00000
```

Pattern 3, reversed: 12 cycles, energy −2720.0164 eV, root mean square force 0.583 eV/Å.

```
 k-point     2 :       0.0000    0.0000   -0.5000
  band No.  band energies     occupation
    643       3.4107      2.00000
    644       3.4521      2.00000
    645       3.4999      2.00000
    646       3.5253      2.00000
    647       3.6038      2.00000
    648       3.8497      2.00000
    649       4.3964      0.00000
    650       4.5253      0.00000
    651       4.5761      0.00000
    652       4.6984      0.00000
    653       4.7640      0.00000
    654       4.7815      0.00000
```

| Pattern | Separation, forward (eV) | Reversed (eV) | Their mean (eV) | Less that at rest (meV) | Valence edge's shift (meV) | Conduction edge's shift (meV) |
| --- | --- | --- | --- | --- | --- | --- |
| 1 | 0.5329 | 0.5825 | 0.5577 | −30.0 | +37.9 | +7.9 |
| 2 | 0.5379 | 0.5291 | 0.5335 | −54.2 | +33.0 | −21.2 |
| 3 | 0.5906 | 0.5467 | 0.5686 | −19.0 | +13.4 | −5.7 |

The mean shift of the gap is −34.4 meV, with a standard error of 10.4 meV over the 3 patterns.

#### Main supercell at 600 K

Pattern 1, forward: 12 cycles, energy −2715.1205 eV, root mean square force 0.811 eV/Å.

```
 k-point     2 :       0.0000    0.0000   -0.5000
  band No.  band energies     occupation
    643       3.1832      2.00000
    644       3.3071      2.00000
    645       3.3336      2.00000
    646       3.3872      2.00000
    647       3.4786      2.00000
    648       3.7988      2.00000
    649       4.2798      0.00000
    650       4.3336      0.00000
    651       4.4875      0.00000
    652       4.6432      0.00000
    653       4.6695      0.00000
    654       4.7277      0.00000
```

Pattern 1, reversed: 12 cycles, energy −2715.1856 eV, root mean square force 0.785 eV/Å.

```
 k-point     2 :       0.0000    0.0000   -0.5000
  band No.  band energies     occupation
    643       3.5047      2.00000
    644       3.5904      2.00000
    645       3.6121      2.00000
    646       3.6831      2.00000
    647       3.7144      2.00000
    648       3.9339      1.99270
    649       4.4938      0.00000
    650       4.6223      0.00000
    651       4.6600      0.00000
    652       4.6671      0.00000
    653       4.7525      0.00000
    654       4.7689      0.00000
```

Pattern 2, forward: 12 cycles, energy −2715.0352 eV, root mean square force 0.846 eV/Å.

```
 k-point     2 :       0.0000    0.0000   -0.5000
  band No.  band energies     occupation
    643       3.3614      2.00000
    644       3.4610      2.00000
    645       3.5314      2.00000
    646       3.5924      2.00000
    647       3.6589      2.00000
    648       3.8058      2.00000
    649       4.3015      0.00000
    650       4.5410      0.00000
    651       4.5600      0.00000
    652       4.6136      0.00000
    653       4.7173      0.00000
    654       4.7601      0.00000
```

Pattern 2, reversed: 12 cycles, energy −2714.9679 eV, root mean square force 0.809 eV/Å.

```
 k-point     2 :       0.0000    0.0000   -0.5000
  band No.  band energies     occupation
    643       3.3187      2.00000
    644       3.4532      2.00000
    645       3.5129      2.00000
    646       3.5550      2.00000
    647       3.7257      2.00000
    648       3.9016      2.00000
    649       4.3638      0.00000
    650       4.4161      0.00000
    651       4.5987      0.00000
    652       4.6837      0.00000
    653       4.7822      0.00000
    654       4.7899      0.00000
```

Pattern 3, forward: 12 cycles, energy −2715.5121 eV, root mean square force 0.803 eV/Å.

```
 k-point     2 :       0.0000    0.0000   -0.5000
  band No.  band energies     occupation
    643       3.2297      2.00000
    644       3.2719      2.00000
    645       3.3125      2.00000
    646       3.4225      2.00000
    647       3.4626      2.00000
    648       3.7601      1.99825
    649       4.3305      0.00000
    650       4.4986      0.00000
    651       4.6071      0.00000
    652       4.6356      0.00000
    653       4.6555      0.00000
    654       4.6959      0.00000
```

Pattern 3, reversed: 12 cycles, energy −2715.4990 eV, root mean square force 0.777 eV/Å.

```
 k-point     2 :       0.0000    0.0000   -0.5000
  band No.  band energies     occupation
    643       3.4393      2.00000
    644       3.5091      2.00000
    645       3.5602      2.00000
    646       3.6080      2.00000
    647       3.6612      2.00000
    648       3.8910      2.00000
    649       4.4056      0.00000
    650       4.4727      0.00000
    651       4.5435      0.00000
    652       4.6871      0.00000
    653       4.7435      0.00000
    654       4.7830      0.00000
```

| Pattern | Separation, forward (eV) | Reversed (eV) | Their mean (eV) | Less that at rest (meV) | Valence edge's shift (meV) | Conduction edge's shift (meV) |
| --- | --- | --- | --- | --- | --- | --- |
| 1 | 0.4810 | 0.5599 | 0.5205 | −67.2 | +73.1 | +5.9 |
| 2 | 0.4957 | 0.4622 | 0.4789 | −108.7 | +60.5 | −48.2 |
| 3 | 0.5704 | 0.5146 | 0.5425 | −45.2 | +32.3 | −12.8 |

The mean shift of the gap is −73.7 meV, with a standard error of 18.6 meV over the 3 patterns.

### The small supercell, of 42 atoms

At rest its 432 electrons fill 216 bands. VASP's settings, its cycles and its levels round the gap were:

```
ENCUT = 500
EDIFF = 1.26e-05
NBANDS = 254
ISMEAR = 0
SIGMA = 0.02
METAGGA = R2SCAN
LUSE_VDW = True
BPARAM = 11.95
CPARAM = 0.0093
ISYM = -1
```

```
       N       E                     dE             d eps       ncg     rms          rms(c)
DAV:   1    -0.909344212161E+03   -0.90934E+03   -0.17152E+01  1530   0.161E+01    0.409E+00
DAV:   2    -0.908771737633E+03    0.57247E+00   -0.20363E+00  1620   0.990E+00    0.177E+00
DAV:   3    -0.908765867945E+03    0.58697E-02   -0.47654E-01  1815   0.262E+00    0.935E-01
DAV:   4    -0.908764728157E+03    0.11398E-02   -0.64826E-02  1695   0.138E+00    0.391E-01
DAV:   5    -0.908765107342E+03   -0.37918E-03   -0.19137E-02  1815   0.562E-01    0.135E-01
DAV:   6    -0.908765407670E+03   -0.30033E-03   -0.30858E-03  1830   0.290E-01    0.884E-02
DAV:   7    -0.908765441555E+03   -0.33885E-04   -0.73223E-04  1755   0.155E-01    0.233E-02
DAV:   8    -0.908765393960E+03    0.47595E-04   -0.12938E-04  1290   0.491E-02    0.108E-02
DAV:   9    -0.908765356664E+03    0.37296E-04   -0.20130E-05   810   0.326E-02    0.534E-03
DAV:  10    -0.908765316843E+03    0.39821E-04   -0.10060E-05   780   0.247E-02    0.163E-03
DAV:  11    -0.908765313292E+03    0.35514E-05   -0.59796E-06   780   0.210E-02    0.119E-03
DAV:  12    -0.908765302223E+03    0.11069E-04   -0.41813E-06   780   0.160E-02
   1 F= -.90876530E+03 E0= -.90876530E+03  d E =0.000000E+00
```

```
 k-point     2 :       0.0000    0.0000   -0.5000
  band No.  band energies     occupation
    211       2.7938      2.00000
    212       2.9107      2.00000
    213       3.3129      2.00000
    214       3.4359      2.00000
    215       3.4868      2.00000
    216       3.7848      0.27560
    217       4.3644      0.00000
    218       4.5875      0.00000
    219       4.8703      0.00000
    220       4.9219      0.00000
    221       5.0176      0.00000
    222       5.1308      0.00000
```

In the supercell's zone the valence edge lies at (0, 0, −0.5), and the conduction edge at (0, 0, −0.5). The gap at rest is 4.3644 − 3.7848 = 0.5796 eV, the energy is −908.7653 eV, and the root mean square force 0.047 eV/Å.

Vibrations mix levels that are closer than a phonon's energy, which here reaches 73 meV. So each edge is followed as the mean of a group of levels, cut off at the widest spacing that starts within 73 meV of the edge and ends beyond 35 meV. That is one level for the valence edge, at 3.7848 eV, and one level for the conduction edge, at 4.3644 eV. Their separation at rest is 0.5796 eV, and its change is taken as the gap's shift.

#### Small supercell at 300 K

Pattern 1, forward: 13 cycles, energy −906.9451 eV, root mean square force 0.605 eV/Å.

```
 k-point     2 :       0.0000    0.0000   -0.5000
  band No.  band energies     occupation
    211       2.9572      2.00000
    212       2.9982      2.00000
    213       3.2872      2.00000
    214       3.5001      2.00000
    215       3.5621      2.00000
    216       3.9390      0.00000
    217       4.4592      0.00000
    218       4.6680      0.00000
    219       4.7683      0.00000
    220       4.8839      0.00000
    221       4.9492      0.00000
    222       5.0517      0.00000
```

Pattern 1, reversed: 12 cycles, energy −906.9575 eV, root mean square force 0.557 eV/Å.

```
 k-point     2 :       0.0000    0.0000   -0.5000
  band No.  band energies     occupation
    211       2.7145      2.00000
    212       2.8844      2.00000
    213       3.2960      2.00000
    214       3.3909      2.00000
    215       3.5147      2.00000
    216       3.6680      2.00000
    217       4.3176      0.00000
    218       4.4797      0.00000
    219       4.7719      0.00000
    220       4.9820      0.00000
    221       5.0286      0.00000
    222       5.0866      0.00000
```

Pattern 2, forward: 12 cycles, energy −906.9706 eV, root mean square force 0.611 eV/Å.

```
 k-point     2 :       0.0000    0.0000   -0.5000
  band No.  band energies     occupation
    211       2.7698      2.00000
    212       2.9619      2.00000
    213       3.5240      2.00000
    214       3.5699      2.00000
    215       3.6766      1.99836
    216       3.8664      0.00000
    217       4.2698      0.00000
    218       4.5968      0.00000
    219       4.7730      0.00000
    220       4.8288      0.00000
    221       5.0859      0.00000
    222       5.1074      0.00000
```

Pattern 2, reversed: 13 cycles, energy −906.7881 eV, root mean square force 0.631 eV/Å.

```
 k-point     2 :       0.0000    0.0000   -0.5000
  band No.  band energies     occupation
    211       2.8439      2.00000
    212       2.9012      2.00000
    213       3.1747      2.00000
    214       3.2345      2.00000
    215       3.3660      0.03417
    216       3.8865      0.00000
    217       4.2424      0.00000
    218       4.6408      0.00000
    219       4.8028      0.00000
    220       4.9092      0.00000
    221       5.0425      0.00000
    222       5.0755      0.00000
```

| Pattern | Separation, forward (eV) | Reversed (eV) | Their mean (eV) | Less that at rest (meV) | Valence edge's shift (meV) | Conduction edge's shift (meV) |
| --- | --- | --- | --- | --- | --- | --- |
| 1 | 0.5202 | 0.6496 | 0.5849 | +5.3 | +18.7 | +24.0 |
| 2 | 0.4034 | 0.3559 | 0.3797 | −199.9 | +91.7 | −108.3 |

The mean shift of the gap is −97.3 meV, with a standard error of 102.6 meV over the 2 patterns.

### Wider groups of levels

Displacements also make the edge's levels repel those a little further out. That narrows the gap in the real crystal too, but a supercell holds only a few of those levels, and one that happens to lie close can push far too hard. In a flat band the outermost level is also just that of the site which the displacements favour most. The mean of a wider group, cut off at the widest spacing between 0.15 and 0.35 eV from the edge, has none of these effects among its own levels, real or not, though it keeps those with deeper ones, and may take in other bands that move differently. Its difference from the edge's own shift is counted as an error. In the main supercell the wide groups have 1 and 1 of the valence and conduction levels, whose means lie 0.5877 eV apart at rest. In the small supercell the wide groups have 1 and 2 of the valence and conduction levels, whose means lie 0.6911 eV apart at rest.

| Supercell | T (K) | Pattern | Separation, forward (eV) | Reversed (eV) | Their mean less that at rest (meV) |
| --- | --- | --- | --- | --- | --- |
| Main | 0 | 1 | 0.5592 | 0.5957 | −10.2 |
| Main | 0 | 2 | 0.5696 | 0.5724 | −16.7 |
| Main | 0 | 3 | 0.5970 | 0.5713 | −3.5 |
| Main | 300 | 1 | 0.5329 | 0.5825 | −30.0 |
| Main | 300 | 2 | 0.5379 | 0.5291 | −54.2 |
| Main | 300 | 3 | 0.5906 | 0.5467 | −19.0 |
| Main | 600 | 1 | 0.4810 | 0.5599 | −67.2 |
| Main | 600 | 2 | 0.4957 | 0.4622 | −108.7 |
| Main | 600 | 3 | 0.5704 | 0.5146 | −45.2 |
| Small | 300 | 1 | 0.6246 | 0.7306 | −13.5 |
| Small | 300 | 2 | 0.5669 | 0.5551 | −130.2 |

### The amplitudes against DFT's forces

The displaced supercells also test the amplitudes. DFT's forces F do the work W = −F·u against the displacements u, which for harmonic motion is twice the energy E above rest. So 2E − W/2 is the quadratic part of DFT's energy, which should equal the potential's harmonic energy, and W/2 − E is the quartic part.

| T (K) | Pattern | Potential's harmonic energy (eV) | E, mean of the pair (eV) | W, mean of the pair (eV) | Quadratic part (eV) | Quartic part (eV) |
| --- | --- | --- | --- | --- | --- | --- |
| 0 | 1 | 2.833 | 2.866 | 5.772 | 2.846 | 0.020 |
| 0 | 2 | 2.833 | 2.848 | 5.745 | 2.823 | 0.025 |
| 0 | 3 | 2.833 | 2.843 | 5.708 | 2.833 | 0.010 |
| 300 | 1 | 5.561 | 5.686 | 11.459 | 5.644 | 0.043 |
| 300 | 2 | 5.561 | 5.708 | 11.618 | 5.607 | 0.101 |
| 300 | 3 | 5.561 | 5.522 | 11.086 | 5.500 | 0.021 |
| 600 | 1 | 10.068 | 10.379 | 21.033 | 10.241 | 0.137 |
| 600 | 2 | 10.068 | 10.530 | 21.763 | 10.179 | 0.351 |
| 600 | 3 | 10.068 | 10.026 | 20.246 | 9.929 | 0.097 |

The mean work over twice the potential's mean harmonic energy is r = 1.013 at 0 K, r = 1.024 at 300 K and r = 1.044 at 600 K. A ratio above 1, from either part, means that DFT's own amplitudes would be smaller. Their squares, and with them the shift, go as 1/√r at 0 K and nearer to 1/r when warm.

### Polar waves longer than the supercell

A periodic supercell holds no wave longer than itself, and so misses the long-range field of those longitudinal optical phonons, which binds a free electron and a free hole. That part is added by Fröhlich's model, to lowest order, over a sphere of wave vectors with the volume of the supercell's zone. Its radius is q = (6π²/2490)^(1/3) = 0.2876 Å⁻¹. A phonon of energy ħω and strength s moves an edge of mass m into the gap by s (e²k/π) [(n + 1) arctan(q/k) + (n/2) ln|(q − k)/(q + k)|], where k = √(2mω/ħ), n is its Bose occupation and e² = 14.400 eV Å. The second term, for absorption, works against the first, so this part need not grow on warming. Its singularity at q = k is rounded off over a tenth of k.

The phonons and strengths are the poles of the inverse of the direction-averaged permittivity, from this structure's Born charges, modes at Γ and electronic permittivity, ε∞ = 7.753. Those three are taken from the calculation of the permittivity and Born charges, by perturbation theory and finite displacements. The strengths add up to 0.0774, which is 1/ε∞ less the inverse of the static permittivity. The bands' curvatures are second differences of VASP's r²SCAN levels in the relaxed structure, at each edge and 0.05 Å⁻¹ to either side of it:

| Inverse mass (1/mₑ) | Along x | Along y | Along z |
| --- | --- | --- | --- |
| Holes | 7.108 | 0.021 | 0.199 |
| Electrons | 4.409 | 0.231 | 0.063 |

The masses are the inverses of these, and are capped at 50 electron masses. An inverse mass under 0.1 means that the level moves by under 1 meV over that step, or the wrong way, so it shows little more than that the band is flat there. The formula is averaged over 400 directions d, along each of which the inverse mass is the sum of d²/m over x, y and z.

| Phonon (meV) | Strength s | Hole at 0 K (meV) | Electron at 0 K (meV) | Hole at 300 K (meV) | Electron at 300 K (meV) | Hole at 600 K (meV) | Electron at 600 K (meV) |
| --- | --- | --- | --- | --- | --- | --- | --- |
| 4.37 | 0.0027 | 0.6 | 0.7 | 3.4 | 3.8 | 6.4 | 7.2 |
| 4.52 | 0.0001 | 0.0 | 0.0 | 0.2 | 0.2 | 0.3 | 0.4 |
| 5.08 | 0.0044 | 1.1 | 1.2 | 5.1 | 5.8 | 9.6 | 10.9 |
| 5.29 | 0.0041 | 1.0 | 1.1 | 4.7 | 5.3 | 8.7 | 10.0 |
| 5.65 | 0.0001 | 0.0 | 0.0 | 0.2 | 0.2 | 0.3 | 0.3 |
| 6.98 | 0.0002 | 0.1 | 0.1 | 0.2 | 0.2 | 0.4 | 0.4 |
| 7.08 | 0.0007 | 0.2 | 0.2 | 0.7 | 0.8 | 1.3 | 1.5 |
| 7.17 | 0.0007 | 0.2 | 0.2 | 0.7 | 0.8 | 1.3 | 1.5 |
| 7.46 | 0.0026 | 0.8 | 0.8 | 2.5 | 2.8 | 4.4 | 5.1 |
| 8.31 | 0.0002 | 0.1 | 0.1 | 0.2 | 0.2 | 0.4 | 0.4 |
| 8.71 | 0.0002 | 0.1 | 0.1 | 0.1 | 0.2 | 0.3 | 0.3 |
| 9.27 | 0.0001 | 0.0 | 0.1 | 0.1 | 0.1 | 0.2 | 0.3 |
| 9.38 | 0.0004 | 0.1 | 0.1 | 0.3 | 0.4 | 0.6 | 0.7 |
| 9.85 | 0.0002 | 0.1 | 0.1 | 0.1 | 0.2 | 0.2 | 0.3 |
| 10.05 | 0.0009 | 0.3 | 0.3 | 0.7 | 0.8 | 1.2 | 1.4 |
| 11.43 | 0.0001 | 0.1 | 0.1 | 0.1 | 0.1 | 0.2 | 0.2 |
| 11.83 | 0.0003 | 0.1 | 0.1 | 0.2 | 0.2 | 0.3 | 0.4 |
| 14.59 | 0.0001 | 0.0 | 0.1 | 0.1 | 0.1 | 0.1 | 0.2 |
| 16.20 | 0.0022 | 0.9 | 1.0 | 1.5 | 1.7 | 2.4 | 2.7 |
| 17.10 | 0.0048 | 1.9 | 2.1 | 3.2 | 3.6 | 4.9 | 5.7 |
| 17.55 | 0.0002 | 0.1 | 0.1 | 0.1 | 0.2 | 0.2 | 0.3 |
| 17.65 | 0.0005 | 0.2 | 0.2 | 0.3 | 0.4 | 0.5 | 0.6 |
| 17.80 | 0.0004 | 0.1 | 0.2 | 0.2 | 0.3 | 0.4 | 0.4 |
| 18.18 | 0.0014 | 0.6 | 0.6 | 0.9 | 1.0 | 1.4 | 1.6 |
| 18.92 | 0.0003 | 0.1 | 0.1 | 0.2 | 0.2 | 0.2 | 0.3 |
| 19.36 | 0.0003 | 0.1 | 0.1 | 0.2 | 0.2 | 0.3 | 0.3 |
| 19.44 | 0.0004 | 0.2 | 0.2 | 0.2 | 0.3 | 0.4 | 0.4 |
| 19.86 | 0.0002 | 0.1 | 0.1 | 0.1 | 0.1 | 0.2 | 0.2 |
| 20.04 | 0.0005 | 0.2 | 0.2 | 0.3 | 0.4 | 0.5 | 0.6 |
| 20.31 | 0.0002 | 0.1 | 0.1 | 0.1 | 0.2 | 0.2 | 0.2 |
| 21.02 | 0.0009 | 0.4 | 0.4 | 0.5 | 0.6 | 0.8 | 0.9 |
| 21.93 | 0.0001 | 0.1 | 0.1 | 0.1 | 0.1 | 0.1 | 0.1 |
| 22.53 | 0.0007 | 0.3 | 0.4 | 0.4 | 0.5 | 0.6 | 0.7 |
| 23.78 | 0.0003 | 0.1 | 0.1 | 0.2 | 0.2 | 0.2 | 0.2 |
| 23.96 | 0.0002 | 0.1 | 0.1 | 0.1 | 0.1 | 0.2 | 0.2 |
| 25.00 | 0.0032 | 1.5 | 1.6 | 2.0 | 2.2 | 2.7 | 3.1 |
| 26.44 | 0.0010 | 0.4 | 0.5 | 0.6 | 0.6 | 0.8 | 0.9 |
| 26.72 | 0.0023 | 1.1 | 1.2 | 1.4 | 1.6 | 1.9 | 2.1 |
| 27.51 | 0.0004 | 0.2 | 0.2 | 0.3 | 0.3 | 0.3 | 0.4 |
| 28.28 | 0.0004 | 0.2 | 0.2 | 0.2 | 0.3 | 0.3 | 0.3 |
| 28.96 | 0.0002 | 0.1 | 0.1 | 0.1 | 0.1 | 0.2 | 0.2 |
| 29.47 | 0.0003 | 0.2 | 0.2 | 0.2 | 0.2 | 0.3 | 0.3 |
| 30.61 | 0.0005 | 0.3 | 0.3 | 0.3 | 0.4 | 0.4 | 0.5 |
| 31.36 | 0.0036 | 1.8 | 2.0 | 2.1 | 2.3 | 2.8 | 3.1 |
| 32.46 | 0.0002 | 0.1 | 0.1 | 0.1 | 0.1 | 0.1 | 0.1 |
| 32.78 | 0.0006 | 0.3 | 0.3 | 0.3 | 0.4 | 0.4 | 0.5 |
| 33.22 | 0.0005 | 0.2 | 0.3 | 0.3 | 0.3 | 0.4 | 0.4 |
| 33.81 | 0.0006 | 0.3 | 0.4 | 0.4 | 0.4 | 0.5 | 0.5 |
| 34.33 | 0.0002 | 0.1 | 0.1 | 0.1 | 0.1 | 0.2 | 0.2 |
| 34.61 | 0.0007 | 0.4 | 0.4 | 0.4 | 0.5 | 0.6 | 0.6 |
| 35.61 | 0.0005 | 0.3 | 0.3 | 0.3 | 0.3 | 0.4 | 0.4 |
| 36.15 | 0.0002 | 0.1 | 0.1 | 0.1 | 0.2 | 0.2 | 0.2 |
| 36.72 | 0.0001 | 0.1 | 0.1 | 0.1 | 0.1 | 0.1 | 0.1 |
| 37.34 | 0.0016 | 0.8 | 0.9 | 0.9 | 1.0 | 1.2 | 1.3 |
| 38.56 | 0.0001 | 0.1 | 0.1 | 0.1 | 0.1 | 0.1 | 0.1 |
| 38.92 | 0.0001 | 0.1 | 0.1 | 0.1 | 0.1 | 0.1 | 0.1 |
| 39.80 | 0.0028 | 1.5 | 1.7 | 1.7 | 1.8 | 2.0 | 2.2 |
| 40.35 | 0.0001 | 0.1 | 0.1 | 0.1 | 0.1 | 0.1 | 0.1 |
| 40.94 | 0.0001 | 0.1 | 0.1 | 0.1 | 0.1 | 0.1 | 0.1 |
| 41.36 | 0.0003 | 0.2 | 0.2 | 0.2 | 0.2 | 0.2 | 0.2 |
| 41.61 | 0.0002 | 0.1 | 0.1 | 0.1 | 0.1 | 0.1 | 0.2 |
| 42.96 | 0.0012 | 0.7 | 0.7 | 0.7 | 0.8 | 0.8 | 0.9 |
| 43.59 | 0.0003 | 0.2 | 0.2 | 0.2 | 0.2 | 0.2 | 0.2 |
| 44.82 | 0.0009 | 0.5 | 0.5 | 0.5 | 0.6 | 0.6 | 0.7 |
| 46.48 | 0.0001 | 0.1 | 0.1 | 0.1 | 0.1 | 0.1 | 0.1 |
| 47.16 | 0.0010 | 0.6 | 0.7 | 0.6 | 0.7 | 0.7 | 0.8 |
| 50.84 | 0.0001 | 0.1 | 0.1 | 0.1 | 0.1 | 0.1 | 0.1 |
| 51.24 | 0.0002 | 0.1 | 0.1 | 0.1 | 0.1 | 0.1 | 0.1 |
| 52.74 | 0.0007 | 0.4 | 0.4 | 0.4 | 0.4 | 0.5 | 0.5 |
| 54.09 | 0.0004 | 0.3 | 0.3 | 0.3 | 0.3 | 0.3 | 0.3 |
| 54.90 | 0.0001 | 0.1 | 0.1 | 0.1 | 0.1 | 0.1 | 0.1 |
| 56.28 | 0.0004 | 0.3 | 0.3 | 0.3 | 0.3 | 0.3 | 0.3 |
| 59.86 | 0.0019 | 1.2 | 1.3 | 1.2 | 1.3 | 1.3 | 1.4 |
| 61.19 | 0.0002 | 0.1 | 0.1 | 0.1 | 0.1 | 0.1 | 0.1 |
| 62.17 | 0.0007 | 0.4 | 0.4 | 0.4 | 0.5 | 0.5 | 0.5 |
| 63.13 | 0.0004 | 0.2 | 0.2 | 0.2 | 0.3 | 0.2 | 0.3 |
| 64.38 | 0.0005 | 0.3 | 0.4 | 0.3 | 0.4 | 0.4 | 0.4 |
| 64.83 | 0.0009 | 0.6 | 0.6 | 0.6 | 0.6 | 0.6 | 0.7 |
| 65.85 | 0.0141 | 8.9 | 9.8 | 9.1 | 10.0 | 9.8 | 10.6 |
| 70.11 | 0.0001 | 0.1 | 0.1 | 0.1 | 0.1 | 0.1 | 0.1 |
| 70.71 | 0.0006 | 0.4 | 0.4 | 0.4 | 0.4 | 0.4 | 0.4 |
| Sum | 0.0774 | 36.0 | 39.8 | 56.7 | 63.5 | 83.2 | 93.6 |

Both edges move into the gap, so its shift is minus their sum. A band isn't parabolic over the whole sphere, so the sum is repeated with every mass halved and doubled, and the larger change is its error bar.

| T (K) | Shift of the gap (meV) | With the masses halved | Doubled | Error bar |
| --- | --- | --- | --- | --- |
| 0 | −75.8 | −59.2 | −94.5 | 18.7 |
| 300 | −120.1 | −97.3 | −141.1 | 22.8 |
| 600 | −176.8 | −148.1 | −198.1 | 28.7 |

Fröhlich's coupling constant, the sum of s e²k/2ħω averaged over directions, is 2.24 for holes and 2.42 for electrons with these masses. The carriers' calculation uses its own bands' thermally averaged masses and one effective phonon, so its constants differ.

### Thermal expansion

The gap's change with volume is left out here, so the shifts are at a fixed lattice.

### Error bars and the sum

The sampling error is the standard error over the patterns. The error from the choice of levels is the difference from the wide groups' mean shifts, of −10.2 meV at 0 K, −34.4 meV at 300 K and −73.7 meV at 600 K. The error from the size is the difference between the two supercells' wide groups at 300 K, |−34.4 − (−71.8)| = 37.4 meV, or that difference's standard error of 59.2 meV if it is more. It includes the smaller supercell's sampling noise and its coarser sum over the electrons' wave vectors, and tests no direction in which the two are equally long. At another temperature it is multiplied by the ratio of the wide groups' shifts, capped at 2. The error from the amplitudes is the shift times |1/√r − 1| at 0 K, and times |1/r − 1| above.

| T (K) | Sampling (meV) | Choice of levels (meV) | Supercell's size, by the wider groups (meV) | Amplitudes (meV) | In quadrature (meV) | DFT's restoring work over the harmonic one |
| --- | --- | --- | --- | --- | --- | --- |
| 0 | 3.8 | 0.0 | 17.5 | 0.1 | 17.9 | 1.01 |
| 300 | 10.4 | 0.0 | 59.2 | 0.8 | 60.1 | 1.02 |
| 600 | 18.6 | 0.0 | 118.5 | 3.1 | 120.0 | 1.04 |

The parts add up as follows, and their bars in quadrature.

| T (K) | In the supercell (meV) | By longer polar waves (meV) | In all (meV) |
| --- | --- | --- | --- |
| 0 | −10 ± 18 | −76 ± 19 | −86 ± 26 |
| 300 | −34 ± 60 | −120 ± 23 | −154 ± 64 |
| 600 | −74 ± 120 | −177 ± 29 | −251 ± 123 |

Between 300 and 600 K the slope is (−251 − (−154))/300 = −0.323 meV/K. The patterns' own slopes in the supercell are −0.124, −0.182 and −0.087 meV/K, with a standard error of 0.028. The errors from the levels, the size and the amplitudes change between those temperatures by 0.000, 0.197 and 0.008 meV/K, and all four in quadrature give ±0.199 meV/K.

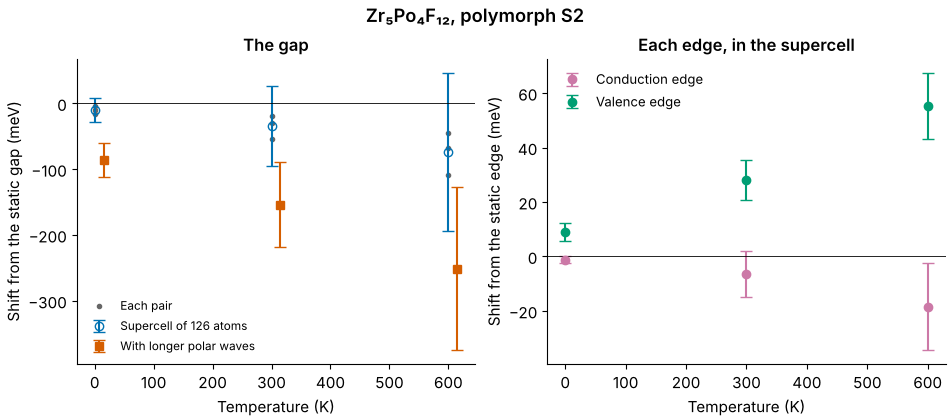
The gap's shift from its value with the atoms at rest, with its error bars (left), and each edge's shift in the main supercell, with its standard error (right). Points of one temperature are set a little apart.

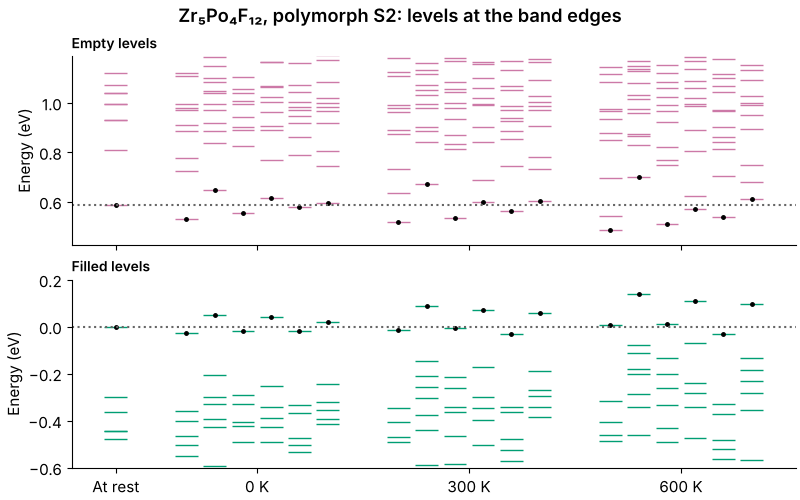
The levels at each band edge's wave vector in the main supercell, at rest and in each displaced arrangement that is used, measured from the highest filled level at rest. Black dots are the means that stand for the edges, and the dotted lines are those at rest.

### Limits

No bar covers the functional's error in the coupling. Self-trapping and spin–orbit coupling are left out. Each edge is followed at one wave vector, and another may pass it.

The phonons are those of the potential's own structure, whose atoms lie up to 0.19 Å from DFT's.

The longer polar waves' part is for a free electron and a free hole, and would be smaller for a bound pair. Its bar is from halving and doubling the masses.

Thermal expansion is left out.

### Wall time and hardware

Phonons by finite displacements in PET-MAD, supercells of 126 and 42 atoms: 135 s of wall time on 16 virtual x86-64 CPUs (AMD EPYC), loading included
VASP, r²SCAN+rVV10, self-consistent supercell of 126 atoms: 24 min of wall time in one run, on 60 virtual x86-64 CPUs of shared hosts
VASP, r²SCAN+rVV10, self-consistent supercell of 126 atoms: a median of 82.5 min of wall time each (49 to 116 over 18 runs, to the nearest minute), on 16 virtual x86-64 CPUs of shared hosts
VASP, r²SCAN+rVV10, self-consistent supercell of 42 atoms: a median of 2 min of wall time each (2 to 2 over 5 runs, to the nearest minute), on 60 virtual x86-64 CPUs of shared hosts
